# Isotope shifts of the vibrations: K4TaNbVSbO12, polymorph S14

The nominal charges in K4TaNbVSbO12 are K +1, Ta +5, Nb +5, V +5, Sb +5 and O -2.

The state of this polymorph that was run is S39.

The modes are from r²SCAN+rVV10, in our DFT code.

Changing an isotope changes the masses and leaves the force constants alone, so the shifts show which atoms each line belongs to. The dynamical matrix was built again from the force constants that were calculated for the vibrations at Γ, with each of the elements below in turn given another mass, and modes were paired by the overlap of their eigenvectors. A star marks a pair whose squared overlap is under 0.7, where the new mass mixes neighbouring modes and the shift means little. The masses are physical constants.

| Element | Usual mass (amu) | Substituted mass (amu) |
| --- | --- | --- |
| O | 15.999 | 17.999 |
| K | 39.098 | 40.962 |
| Sb | 121.760 | 122.904 |

| cm⁻¹ | Symmetry | O's share (%), and shift with ¹⁸O (cm⁻¹) | K's share (%), and shift with ⁴¹K (cm⁻¹) | Sb's share (%), and shift with ¹²³Sb (cm⁻¹) |
| --- | --- | --- | --- | --- |
| 73.5 | A″ | 10, -0.45 | 12, -0.21 | 18, -0.06 |
| 75.4 | A′ | 12, -0.56 | 13, -0.23 | 19, -0.07 |
| 81.5 | A″ | 12, -0.59 | 13, -0.25 | 15, -0.06 |
| 83.5 | A′ | 13, -0.69 | 13, -0.26 | 16, -0.06 |
| 98.2 | A′ | 5, -0.32 | 5, -0.11 | 14, -0.06 |
| 102.6 | A″ | 32, -1.99 | 24, -0.59 | 0, 0.00 |
| 103.2 | A′ | 3, -0.22 | 4, -0.09 | 14, -0.07 |
| 103.5 | A″ | 33, -2.08 | 25, -0.61 | 2, -0.01 |
| 117.9 | A″ | 21, -1.50 | 15, -0.42 | 5, -0.03 |
| 122.6 | A′ | 19, -1.41 | 16, -0.47 | 7, -0.04 |
| 134.5 | A′ | 36, -2.95 | 24, -0.77 | 1, 0.00 |
| 149.3 | A″ | 22, -2.13 | 49, -1.74 | 8, -0.05 |
| 150.9 | A″ | 21, -2.11 | 53, -1.92 | 4, -0.03 |
| 151.7 | A′ | 22, -2.16 | 41, -1.53 | 15, -0.11 |
| 154.3 | A′ | 33, -3.30 | 46, -1.69 | 3, -0.02 |
| 156.6 | A′ | 32, -3.38 | 56, -2.12 | 1, -0.01 |
| 157.9 | A′ | 25, -2.60 | 51, -1.95 | 5, -0.04 |
| 158.8 | A″ | 22, -2.46 | 55, -2.09 | 4, -0.03 |
| 159.9 | A′ | 25, -2.64 | 58, -2.21 | 5, -0.04 |
| 160.7 | A″ | 24, -2.69 | 55, -2.10 | 15, -0.11 |
| 163.3 | A′ | 11, -1.27* | 67, -2.57 | 4, -0.03 |
| 164.7 | A′ | 19, -2.24* | 61, -2.51 | 1, -0.01 |
| 166.3 | A′ | 10, -1.05 | 71, -2.81 | 2, -0.02 |
| 168.0 | A′ | 9, -1.06 | 71, -2.75 | 3, -0.02 |
| 169.9 | A′ | 7, -1.04 | 82, -3.24 | 2, -0.02 |
| 170.5 | A′ | 5, -0.91* | 79, -3.11 | 11, -0.09 |
| 171.6 | A′ | 14, -1.23* | 70, -2.85 | 4, -0.03 |
| 172.3 | A′ | 10, -1.18 | 77, -3.11 | 3, -0.02 |
| 173.5 | A″ | 31, -4.14 | 44, -1.86 | 1, -0.01 |
| 174.0 | A′ | 7, -0.73 | 77, -3.11 | 3, -0.03 |
| 175.7 | A″ | 3, 0.07* | 95, -3.91 | 0, 0.00 |
| 175.8 | A′ | 5, -0.63 | 87, -3.54 | 2, -0.02 |
| 176.1 | A′ | 6, -0.52 | 83, -3.34 | 3, -0.02 |
| 177.8 | A″ | 23, -4.88* | 59, -2.52 | 1, -0.01 |
| 179.4 | A′ | 12, -1.31 | 82, -3.40 | 2, -0.02 |
| 180.2 | A′ | 11, -1.00 | 82, -3.40 | 1, -0.01 |
| 182.2 | A′ | 5, -0.57 | 84, -3.55 | 4, -0.04 |
| 182.9 | A″ | 61, -8.04* | 37, -2.42 | 1, -0.01 |
| 184.4 | A″ | 57, -7.67* | 41, -2.97* | 0, 0.00 |
| 185.3 | A′ | 4, -0.45 | 82, -3.49 | 7, -0.06 |
| 186.4 | A″ | 24, -0.80* | 74, -1.99* | 1, -0.01 |
| 187.6 | A″ | 39, -1.71* | 59, -1.80 | 0, 0.00 |
| 188.2 | A′ | 7, -0.80 | 79, -3.40 | 6, -0.06 |
| 189.6 | A″ | 52, -5.78* | 36, -1.46 | 7, -0.06 |
| 190.4 | A″ | 41, -5.19* | 44, -1.98 | 8, -0.07 |
| 196.9 | A′ | 55, -5.85 | 40, -1.64* | 1, -0.01 |
| 198.4 | A′ | 50, -5.86 | 42, -1.50 | 2, -0.02 |
| 199.2 | A′ | 10, -0.71 | 81, -4.23* | 1, -0.01 |
| 200.6 | A″ | 56, -6.26* | 39, -1.71 | 1, -0.01 |
| 202.3 | A″ | 62, -8.16* | 32, -1.48 | 2, -0.01 |
| 205.1 | A′ | 14, -1.63 | 67, -3.16 | 10, -0.10 |
| 205.5 | A″ | 46, -8.41* | 46, -2.78 | 0, 0.00 |
| 206.5 | A″ | 53, -2.01* | 39, -1.26 | 1, -0.01 |
| 207.4 | A′ | 11, -0.21* | 65, -3.03 | 9, -0.08 |
| 209.2 | A″ | 73, -9.54* | 23, -1.15 | 2, -0.02 |
| 210.0 | A″ | 76, -9.07* | 20, -1.05 | 2, -0.02 |
| 210.3 | A′ | 31, -4.21* | 42, -2.05 | 8, -0.08 |
| 211.2 | A″ | 61, -8.47* | 32, -1.34 | 4, -0.04 |
| 211.2 | A′ | 42, -5.74* | 47, -2.15 | 5, -0.05 |
| 213.3 | A″ | 69, -7.41* | 25, -1.15 | 1, -0.01 |
| 217.6 | A″ | 81, -9.52 | 13, -0.59 | 2, -0.02 |
| 219.2 | A″ | 83, -10.07 | 10, -0.43 | 2, -0.02 |
| 220.1 | A′ | 37, -4.88 | 35, -1.72 | 6, -0.07 |
| 221.2 | A′ | 41, -5.29 | 43, -2.11 | 7, -0.07 |
| 221.3 | A″ | 84, -10.42 | 12, -0.63 | 1, -0.01 |
| 222.0 | A″ | 87, -10.45 | 12, -0.54 | 0, 0.00 |
| 224.7 | A′ | 36, -5.13 | 46, -2.44 | 4, -0.04 |
| 225.3 | A″ | 73, -8.96 | 21, -0.99 | 1, -0.01 |
| 227.9 | A′ | 21, -1.32* | 61, -3.01 | 6, -0.07 |
| 229.3 | A′ | 53, -7.45 | 23, -1.17 | 4, -0.04 |
| 230.4 | A′ | 23, -3.01 | 33, -1.63 | 20, -0.21 |
| 231.3 | A″ | 74, -9.87 | 15, -0.74 | 2, -0.03 |
| 232.9 | A′ | 57, -8.78* | 25, -1.25 | 3, -0.03 |
| 241.6 | A″ | 69, -9.55 | 12, -0.64 | 3, -0.03 |
| 242.8 | A′ | 33, -4.96 | 18, -1.00 | 12, -0.13 |
| 246.7 | A″ | 81, -11.13 | 7, -0.39 | 4, -0.05 |
| 248.5 | A′ | 50, -7.44 | 18, -1.00 | 3, -0.03 |
| 254.7 | A′ | 59, -8.55 | 5, -0.29 | 15, -0.18 |
| 260.3 | A′ | 44, -6.25 | 17, -0.95 | 14, -0.17 |
| 267.8 | A′ | 43, -7.93 | 10, -0.57 | 14, -0.19 |
| 270.6 | A′ | 41, -5.58 | 7, -0.43 | 14, -0.17 |
| 275.4 | A″ | 41, -7.07 | 5, -0.28 | 15, -0.20 |
| 277.8 | A′ | 26, -3.86 | 8, -0.48 | 24, -0.31 |
| 279.7 | A′ | 34, -5.90 | 15, -0.94 | 11, -0.15 |
| 280.7 | A″ | 43, -6.56* | 5, -0.31 | 15, -0.21 |
| 283.2 | A″ | 75, -15.70* | 2, -0.14 | 7, -0.10 |
| 284.5 | A″ | 65, -6.32* | 3, -0.18 | 10, -0.12 |
| 285.6 | A′ | 49, -7.96 | 7, -0.41 | 11, -0.16 |
| 287.2 | A″ | 97, -16.09* | 0, -0.03 | 1, -0.01 |
| 291.9 | A′ | 27, -4.69 | 7, -0.45 | 25, -0.33 |
| 292.8 | A′ | 96, -16.39 | 1, -0.04 | 1, -0.01 |
| 294.2 | A′ | 48, -9.51 | 6, -0.37 | 24, -0.33 |
| 296.0 | A″ | 99, -16.71 | 0, -0.01 | 1, -0.01 |
| 298.7 | A″ | 97, -16.50 | 0, -0.02 | 0, -0.01 |
| 299.3 | A′ | 39, -8.33* | 5, -0.34 | 23, -0.32 |
| 300.9 | A″ | 54, -6.09* | 3, -0.21 | 21, -0.32 |
| 302.2 | A″ | 79, -17.28* | 1, -0.09 | 8, -0.10 |
| 305.0 | A″ | 46, -7.86 | 4, -0.25 | 25, -0.35 |
| 305.8 | A′ | 44, -9.91* | 5, -0.32 | 22, -0.33 |
| 306.3 | A′ | 66, -10.73* | 3, -0.17 | 18, -0.24 |
| 308.0 | A″ | 99, -17.64 | 0, 0.00 | 1, -0.01 |
| 310.8 | A′ | 70, -7.05* | 2, -0.15 | 15, -0.21 |
| 313.6 | A″ | 30, -5.91 | 4, -0.26 | 33, -0.47 |
| 314.1 | A′ | 90, -15.40 | 1, -0.05 | 5, -0.07 |
| 320.6 | A″ | 98, -17.67 | 1, -0.06 | 0, 0.00 |
| 329.9 | A″ | 99, -18.37 | 0, -0.01 | 0, -0.01 |
| 331.1 | A″ | 97, -17.50 | 0, -0.02 | 1, -0.01 |
| 335.5 | A′ | 96, -18.45 | 0, -0.01 | 2, -0.03 |
| 344.9 | A′ | 92, -18.16 | 1, -0.09 | 2, -0.03 |
| 358.2 | A″ | 69, -13.48 | 1, -0.09 | 10, -0.17 |
| 359.2 | A″ | 69, -13.49 | 1, -0.09 | 11, -0.18 |
| 361.3 | A′ | 80, -16.39 | 1, -0.10 | 6, -0.11 |
| 362.2 | A′ | 81, -16.61 | 1, -0.08 | 6, -0.10 |
| 368.7 | A″ | 100, -20.98 | 0, -0.01 | 0, 0.00 |
| 377.3 | A′ | 42, -10.67 | 2, -0.17 | 6, -0.10 |
| 386.3 | A′ | 53, -14.48 | 2, -0.14 | 4, -0.07 |
| 392.2 | A″ | 76, -16.91* | 0, -0.01 | 0, 0.00 |
| 394.8 | A″ | 96, -22.20 | 0, -0.01 | 0, 0.00 |
| 395.4 | A′ | 97, -21.83 | 0, -0.02 | 1, -0.01 |
| 400.0 | A″ | 96, -21.34 | 0, -0.01 | 1, -0.02 |
| 400.9 | A′ | 97, -22.29 | 0, -0.01 | 1, -0.02 |
| 401.3 | A″ | 97, -22.11 | 0, -0.01 | 0, -0.01 |
| 402.5 | A′ | 88, -19.07 | 0, -0.02 | 0, 0.00 |
| 406.3 | A′ | 96, -22.03 | 0, -0.02 | 1, -0.01 |
| 406.5 | A″ | 97, -22.46 | 0, 0.00 | 1, -0.02 |
| 418.0 | A′ | 94, -22.43 | 0, -0.02 | 0, -0.01 |
| 419.0 | A′ | 94, -22.45 | 0, -0.02 | 1, -0.02 |
| 427.8 | A′ | 75, -18.60 | 0, -0.04 | 1, -0.01 |
| 429.5 | A″ | 99, -24.40 | 0, -0.03 | 0, 0.00 |
| 431.0 | A″ | 99, -24.50 | 0, -0.02 | 0, 0.00 |
| 435.2 | A′ | 91, -22.35 | 0, -0.04 | 2, -0.03 |
| 439.8 | A′ | 85, -21.60 | 0, -0.03 | 4, -0.08 |
| 442.5 | A′ | 85, -20.15* | 1, -0.05 | 3, -0.07 |
| 443.5 | A′ | 87, -22.30 | 0, -0.05 | 3, -0.07 |
| 446.5 | A′ | 90, -23.02 | 0, -0.05 | 3, -0.05 |
| 448.4 | A′ | 83, -21.46* | 1, -0.06 | 2, -0.04 |
| 450.1 | A′ | 88, -22.38* | 0, -0.05 | 2, -0.03 |
| 453.6 | A′ | 74, -18.75 | 0, -0.04 | 7, -0.15 |
| 456.3 | A′ | 77, -18.03 | 1, -0.06 | 2, -0.03 |
| 464.9 | A′ | 71, -17.79 | 1, -0.06 | 3, -0.07 |
| 501.2 | A′ | 76, -24.57 | 0, -0.01 | 2, -0.04 |
| 511.3 | A″ | 99, -29.05 | 0, 0.00 | 0, -0.01 |
| 512.1 | A′ | 75, -18.57 | 0, -0.01 | 1, -0.03 |
| 514.4 | A″ | 100, -29.30 | 0, 0.00 | 0, 0.00 |
| 517.1 | A″ | 100, -29.44 | 0, 0.00 | 0, 0.00 |
| 519.4 | A′ | 100, -29.57 | 0, 0.00 | 0, 0.00 |
| 522.8 | A′ | 98, -29.33 | 0, -0.01 | 0, 0.00 |
| 525.8 | A′ | 99, -29.52 | 0, 0.00 | 0, 0.00 |
| 545.7 | A″ | 100, -31.17 | 0, 0.00 | 0, 0.00 |
| 547.5 | A″ | 100, -31.24 | 0, 0.00 | 0, 0.00 |
| 548.8 | A″ | 100, -31.34 | 0, 0.00 | 0, 0.00 |
| 564.0 | A′ | 97, -31.29 | 0, -0.02 | 0, 0.00 |
| 572.9 | A′ | 98, -32.06 | 0, -0.01 | 0, -0.01 |
| 577.7 | A′ | 97, -31.99 | 0, -0.02 | 0, -0.01 |
| 598.5 | A′ | 98, -33.44 | 0, -0.01 | 0, -0.01 |
| 612.4 | A′ | 96, -33.57 | 0, -0.01 | 1, -0.01 |
| 628.2 | A′ | 97, -34.91 | 0, -0.01 | 1, -0.03 |
| 637.6 | A″ | 98, -35.80 | 0, 0.00 | 1, -0.04 |
| 638.2 | A″ | 98, -35.82 | 0, 0.00 | 1, -0.04 |
| 638.5 | A″ | 98, -35.85 | 0, 0.00 | 1, -0.04 |
| 642.1 | A′ | 86, -31.57 | 0, -0.04 | 0, -0.01 |
| 666.3 | A′ | 89, -33.75 | 0, -0.02 | 1, -0.03 |
| 716.6 | A″ | 79, -32.00 | 0, 0.00 | 0, 0.00 |
| 785.0 | A′ | 88, -39.49 | 0, -0.09 | 1, -0.03 |
| 817.7 | A′ | 97, -45.21 | 0, -0.07 | 1, -0.02 |
| 823.2 | A′ | 91, -42.50 | 0, -0.08 | 1, -0.03 |
| 828.5 | A′ | 92, -43.34 | 0, -0.01 | 1, -0.02 |
| 836.3 | A″ | 67, -31.43 | 0, -0.02 | 0, 0.00 |
| 842.6 | A″ | 67, -31.76 | 0, -0.02 | 0, 0.00 |
| 847.9 | A′ | 97, -46.85 | 0, -0.03 | 1, -0.03 |
| 848.6 | A′ | 97, -47.09 | 0, -0.03 | 1, -0.03 |
| 852.8 | A′ | 97, -47.36 | 0, -0.01 | 0, -0.01 |
| 883.6 | A′ | 97, -48.98 | 0, -0.02 | 1, -0.06 |
| 888.4 | A′ | 97, -49.51 | 0, -0.01 | 1, -0.04 |
| 895.2 | A′ | 98, -50.05 | 0, -0.01 | 1, -0.05 |
| 928.4 | A′ | 86, -45.22 | 0, -0.01 | 0, 0.00 |
| 932.5 | A′ | 86, -45.32 | 0, -0.01 | 0, 0.00 |

For a small change of mass, or a mode that the element dominates, and unless the mode mixes with a near one of its own symmetry, a shift is close to ω[√(1 − s(1 − m/m′)) − 1], where m and m′ are the two masses and s is the element's share of the kinetic energy. That is exact for a diatomic molecule, and for any mode to first order in the change of mass. For the mode at 895 cm⁻¹ (A′) with ¹⁸O that is 895.2 × [√(1 − 0.978 × 0.1111) − 1] = -50.07 cm⁻¹, against -50.05 from the whole matrix. The shifts are harmonic, and leave out the change of volume and the disorder of a mixture of isotopes.

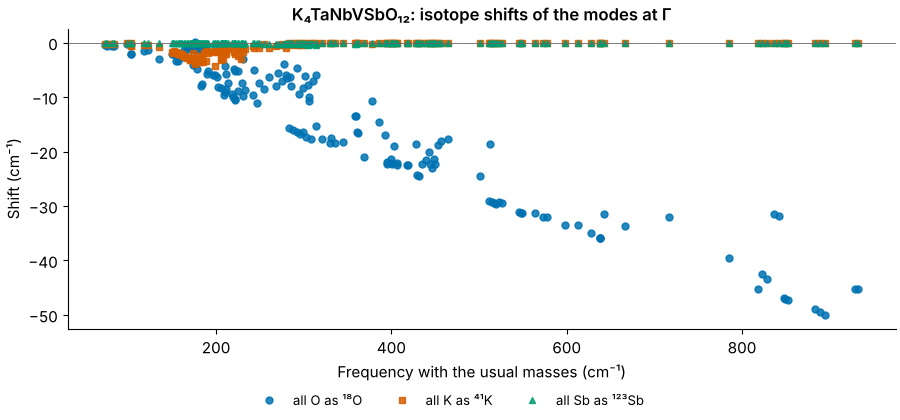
How far each real mode at Γ of polymorph S14 of K4TaNbVSbO12 moves when all atoms of one element are given another isotope's mass.
